# The vibrations of Na15TaVSbO15

The nominal charges in Na15TaVSbO15 are Na +1, Ta +5, V +5, Sb +5 and O -2. These are the harmonic vibrations of its low states, in a learned interatomic potential.

## S1, at 0.0 meV/atom

Harmonic phonons, in a supercell of 66 atoms: the mean frequency is 9.26 THz and the highest 25.90 THz.
At the few wave vectors tested for instability, no mode lies below 0.3i THz.
The zero-point energy is 57.4 meV/atom. The vibrational free energy is 26.3 meV/atom at 300 K and -200.6 at 900 K, with entropies of 2.65 and 5.67 k per atom.

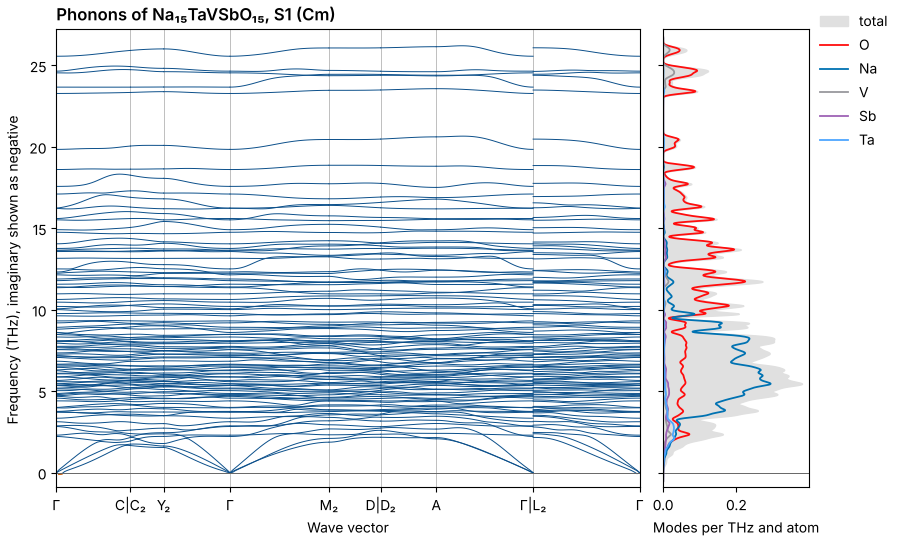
The phonon dispersion of S1, the lowest state, and its density of states by element, from finite displacements in a supercell of 528 atoms in the learned potential, with no splitting of longitudinal and transverse optical modes at Γ. No branch is imaginary by more than 0.1i THz. The top tenth of the frequency range, which ends near 26.2 THz, is 75% O and 24% V by kinetic energy, and the lowest 15% of the modes are 47% Na and 26% O.

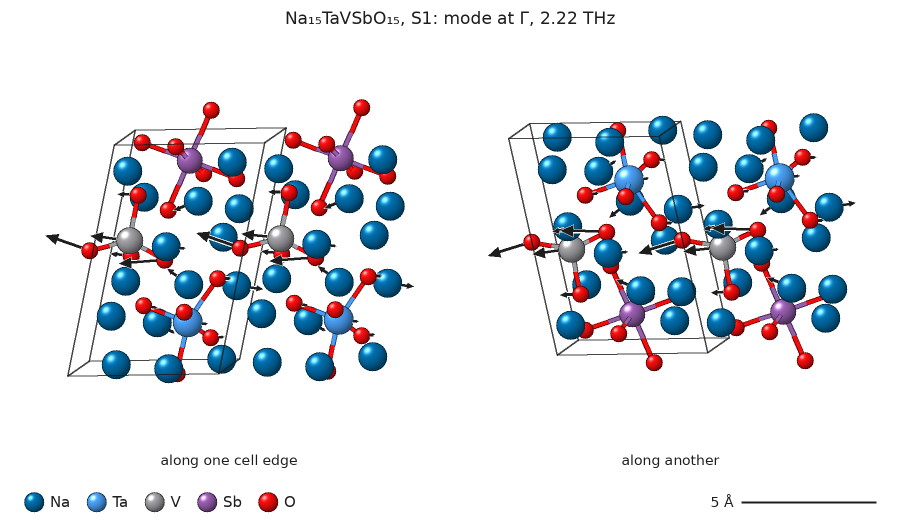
The lowest optical mode at Γ, in S1: 2.22 THz (74 cm⁻¹). By kinetic energy it is 49% O, 29% V and 14% Na. The arrows give the atoms' displacements, much enlarged and seen along two edges of the cell. Those under 15% of the largest are left out.

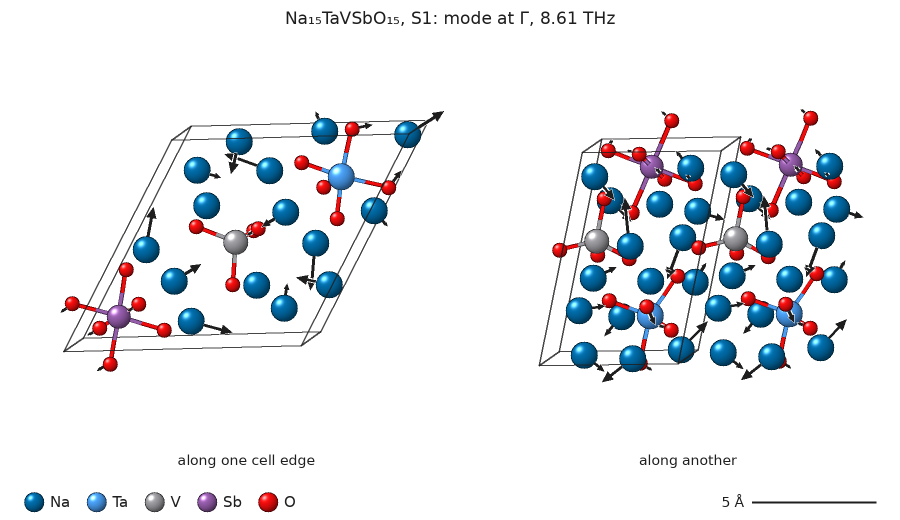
The mode at Γ in which Na carries most of the motion, in S1: 8.61 THz (287 cm⁻¹). By kinetic energy it is 92% Na. The arrows give the atoms' displacements, much enlarged and seen along two edges of the cell. Those under 15% of the largest are left out.

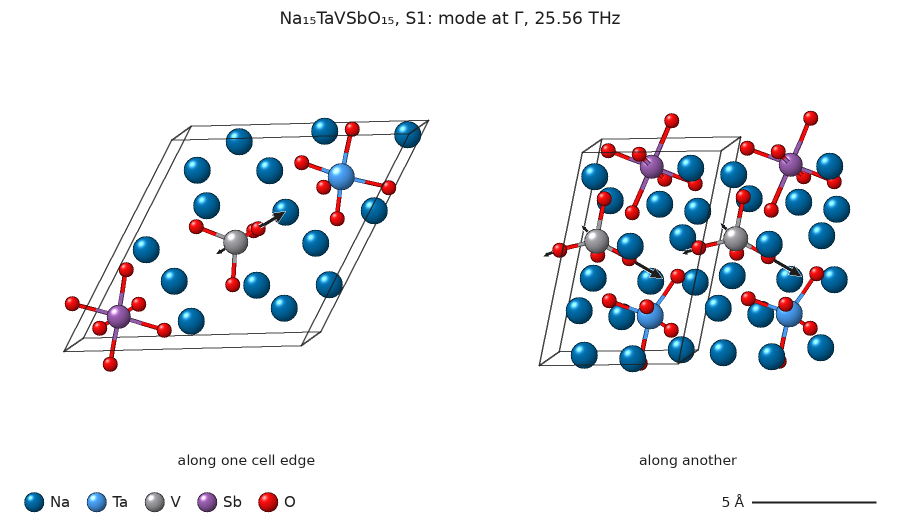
The highest mode at Γ, in S1: 25.56 THz (853 cm⁻¹). By kinetic energy it is 76% O and 24% V. The arrows give the atoms' displacements, much enlarged and seen along two edges of the cell. Those under 15% of the largest are left out.

## S2, at +0.1 meV/atom

Harmonic phonons, in a supercell of 66 atoms: the mean frequency is 9.25 THz and the highest 25.58 THz.
At the few wave vectors tested for instability, no mode lies below 0.3i THz.
The zero-point energy is 57.4 meV/atom. The vibrational free energy is 26.1 meV/atom at 300 K and -201.4 at 900 K, with entropies of 2.66 and 5.68 k per atom.

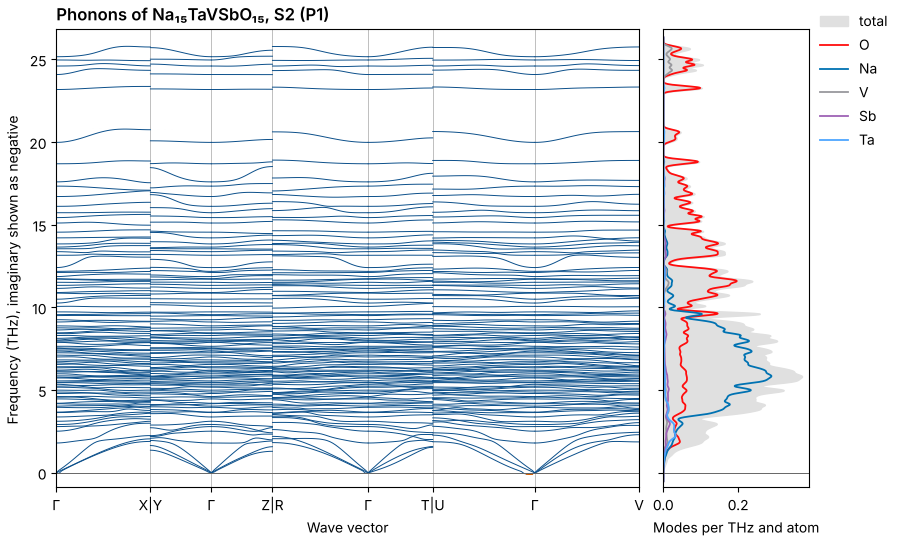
The phonon dispersion of S2, at +0.1 meV/atom, and its density of states by element, from finite displacements in a supercell of 528 atoms in the learned potential, with no splitting of longitudinal and transverse optical modes at Γ. No branch is imaginary by more than 0.1i THz. The top tenth of the frequency range, which ends near 25.8 THz, is 77% O and 22% V by kinetic energy, and the lowest 15% of the modes are 47% Na and 26% O.

## S3, at +3.0 meV/atom

Harmonic phonons, in a supercell of 66 atoms: the mean frequency is 9.24 THz and the highest 25.38 THz.
This small supercell only interpolates most wave vectors, so imaginary modes in it are weak evidence of instability. They came out at q = (0, 0.5, 0.5), 0.88i THz (its cell is too large to follow).
On the mesh, 0.2% of the modes came out below 0.3i THz. Imaginary modes count as real in what follows.
The zero-point energy is 57.3 meV/atom. The vibrational free energy is 25.7 meV/atom at 300 K and -202.5 at 900 K, with entropies of 2.67 and 5.69 k per atom.

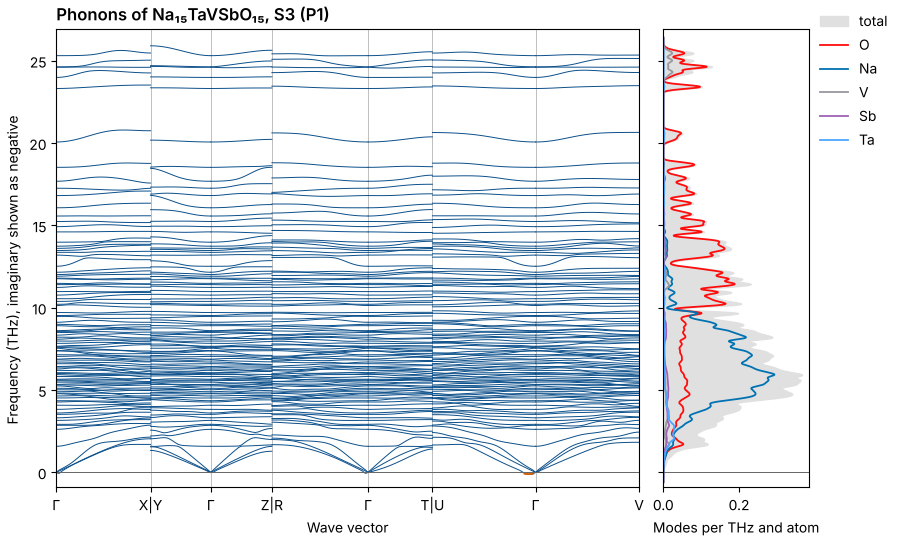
The phonon dispersion of S3, at +3.0 meV/atom, and its density of states by element, from finite displacements in a supercell of 528 atoms in the learned potential, with no splitting of longitudinal and transverse optical modes at Γ. A branch dips to 0.11i THz, but only where it is interpolated: at the wave vectors that the supercell holds, none is imaginary. The search's smaller supercell had given 0.88i THz at q = (0, 0.5, 0.5), which this one doesn't bear out. The top tenth of the frequency range, which ends near 25.9 THz, is 78% O and 21% V by kinetic energy, and the lowest 15% of the modes are 46% Na and 28% O.
